# The orderings of Tl4Bi3Sb13 on framework F2

Tl4Bi3Sb13 is treated as an alloy, with no charges. This lists ways in which its elements can be arranged on one framework, each relaxed, atoms and cell together. These energies come from a learned interatomic potential, not from DFT, and are for static structures at zero pressure.

Framework F2 was taken from state S1223. In its cell of 60 atoms, Sb, Tl and Bi share sites, which gives 2346874010650303134000 arrangements. With the shared sites taken as alike it has space group Cm, and 2 symmetry operations map the cell on itself. 1991 distinct ones were relaxed. A lattice cluster expansion proposed most of them, by importance sampling, but every energy is the potential's own. In 1103 the atoms left the framework as they relaxed.

The mean cell, in Å and degrees: a 4.258, b 11.660, c 37.772, α 99.7, β 90.0, γ 100.5
Every site is shared.
The shared sites:
1 0.320 0.639 0.481
2 0.229 0.458 0.580
3 0.815 0.629 0.680
4 0.739 0.475 0.383
5 0.158 0.315 0.283
6 0.668 0.334 0.074
7 0.686 0.372 0.631
8 0.772 0.544 0.530
9 0.194 0.386 0.431
10 0.279 0.556 0.333
11 0.693 0.386 0.231
12 0.844 0.686 0.952
13 0.842 0.683 0.824
14 0.983 0.966 0.481
15 0.900 0.800 0.580
16 0.476 0.951 0.679
17 0.406 0.811 0.382
18 0.821 0.640 0.284
19 0.949 0.910 0.887
20 0.351 0.702 0.627
21 0.440 0.878 0.529
22 0.858 0.715 0.431
23 0.947 0.892 0.330
24 0.366 0.728 0.232
25 0.502 0.030 0.946
26 0.522 0.044 0.837
27 0.652 0.300 0.482
28 0.565 0.128 0.581
29 0.147 0.292 0.683
30 0.070 0.139 0.383
31 0.493 0.985 0.280
32 0.974 0.970 0.112
33 0.020 0.039 0.629
34 0.106 0.209 0.529
35 0.526 0.051 0.431
36 0.611 0.221 0.332
37 0.032 0.063 0.231
38 0.260 0.492 0.961
39 0.184 0.366 0.828
40 0.343 0.686 0.884
41 0.073 0.137 0.008
42 0.126 0.246 0.127
43 0.261 0.520 0.046
44 0.083 0.216 0.903
45 0.665 0.304 0.977
46 0.777 0.557 0.132
47 0.863 0.721 0.043
48 0.709 0.424 0.887
49 0.435 0.851 0.997
50 0.373 0.742 0.116
51 0.508 0.037 0.060
52 0.719 0.440 0.777
53 0.242 0.483 0.184
54 0.270 0.541 0.728
55 0.405 0.810 0.784
56 0.911 0.818 0.186
57 0.935 0.872 0.728
58 0.057 0.115 0.788
59 0.574 0.148 0.178
60 0.593 0.186 0.729

Each line gives the elements on the shared sites in that order, the space group before relaxing if it isn't P1, the number of arrangements that symmetry makes the same as this one, the relaxed volume in Å³/atom, and the energy in meV per atom above the lowest state of Tl4Bi3Sb13 that the search found. These are the 100 lowest of the 1991, in no order.

Sb Sb Sb Sb Sb Tl Sb Sb Sb Sb Sb Bi Sb Sb Sb Sb Sb Sb Tl Sb Sb Sb Sb Sb Bi Bi Sb Sb Sb Sb Sb Bi Sb Sb Sb Sb Sb Tl Sb Tl Tl Tl Bi Bi Tl Tl Tl Bi Tl Tl Tl Sb Sb Sb Sb Sb Sb Bi Bi Sb, Cm, ×1, 30.32, +3.7
Sb Sb Sb Sb Sb Sb Sb Sb Sb Sb Sb Bi Bi Sb Sb Sb Sb Sb Tl Sb Sb Sb Sb Sb Tl Bi Sb Sb Bi Sb Sb Tl Sb Sb Sb Sb Sb Tl Sb Tl Tl Tl Tl Bi Bi Tl Tl Tl Bi Bi Tl Sb Sb Sb Sb Sb Sb Bi Sb Sb, Cm, ×1, 30.43, +3.5
Sb Sb Sb Bi Sb Sb Sb Sb Sb Sb Sb Bi Sb Sb Sb Sb Sb Sb Tl Sb Sb Sb Sb Sb Tl Bi Sb Sb Sb Sb Sb Tl Sb Sb Sb Sb Sb Tl Sb Tl Tl Tl Tl Bi Bi Tl Tl Tl Bi Bi Tl Sb Bi Sb Sb Sb Sb Sb Bi Sb, Cm, ×1, 30.41, +1.6
Sb Sb Sb Sb Sb Sb Sb Sb Sb Sb Sb Bi Sb Sb Sb Sb Sb Sb Tl Sb Sb Sb Sb Sb Tl Bi Sb Sb Sb Sb Sb Tl Sb Sb Sb Sb Sb Tl Sb Tl Tl Tl Tl Bi Bi Tl Tl Tl Sb Bi Tl Sb Bi Sb Bi Sb Bi Bi Sb Sb, Cm, ×1, 30.43, +2.8
Sb Sb Sb Sb Sb Sb Sb Sb Sb Sb Sb Bi Bi Sb Sb Sb Sb Sb Tl Sb Sb Sb Sb Sb Tl Bi Sb Sb Sb Sb Sb Tl Sb Sb Sb Sb Sb Tl Sb Tl Tl Tl Tl Bi Bi Tl Tl Tl Bi Bi Tl Sb Sb Sb Sb Sb Sb Bi Bi Sb, Cm, ×1, 30.38, +1.7
Sb Sb Sb Sb Sb Sb Sb Sb Sb Sb Sb Bi Sb Sb Sb Sb Sb Sb Tl Bi Sb Sb Sb Sb Tl Bi Sb Sb Sb Sb Sb Tl Sb Sb Sb Sb Sb Tl Sb Tl Tl Tl Tl Bi Bi Tl Tl Tl Bi Bi Tl Sb Bi Sb Sb Sb Sb Bi Sb Sb, Cm, ×1, 30.45, +2.6
Sb Sb Sb Sb Sb Sb Bi Sb Sb Sb Sb Bi Sb Sb Sb Sb Sb Sb Tl Sb Sb Sb Sb Sb Tl Sb Sb Sb Sb Sb Sb Tl Sb Sb Sb Sb Sb Tl Sb Tl Tl Tl Tl Bi Bi Tl Tl Tl Bi Bi Tl Sb Bi Sb Bi Sb Sb Bi Sb Sb, Cm, ×1, 30.49, +3.6
Sb Sb Sb Sb Sb Sb Sb Sb Sb Sb Sb Bi Sb Sb Sb Sb Sb Sb Tl Sb Sb Sb Sb Sb Tl Bi Sb Sb Sb Sb Sb Tl Sb Sb Sb Sb Sb Tl Sb Tl Tl Tl Tl Bi Bi Tl Tl Tl Bi Bi Tl Sb Sb Sb Sb Bi Sb Bi Bi Sb, Cm, ×1, 30.34, +0.5
Sb Sb Sb Sb Sb Bi Sb Sb Sb Sb Sb Bi Sb Sb Sb Sb Sb Sb Tl Sb Sb Sb Sb Sb Tl Bi Sb Sb Sb Sb Sb Bi Sb Sb Sb Sb Sb Tl Sb Tl Tl Tl Tl Bi Bi Tl Tl Tl Bi Tl Tl Sb Sb Sb Sb Sb Sb Bi Bi Sb, Cm, ×1, 30.36, +1.9
Sb Sb Sb Sb Sb Sb Sb Sb Sb Sb Sb Bi Sb Sb Sb Sb Sb Sb Tl Sb Sb Sb Sb Sb Tl Bi Sb Sb Sb Sb Sb Bi Sb Sb Sb Sb Sb Tl Sb Tl Tl Tl Tl Bi Bi Tl Tl Tl Bi Tl Tl Sb Bi Sb Sb Sb Sb Bi Bi Sb, Cm, ×1, 30.38, +2.7
Sb Sb Sb Sb Sb Sb Sb Sb Sb Sb Sb Bi Sb Sb Sb Sb Sb Sb Tl Sb Sb Sb Sb Sb Tl Bi Sb Sb Sb Sb Sb Tl Bi Sb Sb Sb Sb Tl Sb Tl Tl Tl Tl Bi Bi Tl Tl Tl Bi Bi Tl Sb Sb Sb Bi Sb Sb Bi Sb Sb, Cm, ×1, 30.39, +2.2
Sb Sb Sb Sb Sb Bi Sb Sb Sb Sb Bi Sb Sb Sb Sb Sb Sb Sb Tl Bi Sb Sb Sb Sb Tl Bi Sb Sb Sb Sb Sb Tl Sb Sb Sb Sb Sb Tl Sb Tl Tl Tl Tl Bi Bi Tl Tl Tl Bi Bi Tl Sb Sb Sb Sb Sb Sb Bi Sb Sb, Cm, ×1, 30.44, +3.7
Sb Sb Sb Sb Sb Bi Sb Sb Sb Sb Sb Bi Sb Sb Sb Sb Sb Sb Tl Sb Sb Sb Sb Sb Bi Bi Sb Sb Sb Sb Sb Bi Sb Sb Sb Sb Sb Tl Sb Tl Tl Tl Tl Bi Bi Tl Tl Tl Tl Tl Tl Sb Sb Sb Sb Sb Sb Bi Bi Sb, Cm, ×1, 30.40, +3.3
Sb Sb Sb Sb Sb Sb Sb Sb Sb Sb Sb Sb Sb Sb Sb Sb Sb Sb Tl Sb Sb Sb Sb Bi Tl Bi Sb Sb Sb Sb Sb Tl Sb Sb Sb Sb Sb Tl Sb Tl Tl Tl Tl Bi Bi Tl Tl Tl Bi Bi Tl Sb Sb Sb Bi Sb Sb Bi Bi Sb, Cm, ×1, 30.40, +2.9
Sb Sb Sb Sb Sb Sb Sb Sb Sb Sb Bi Sb Sb Sb Sb Sb Sb Sb Tl Sb Sb Bi Sb Sb Tl Bi Sb Sb Sb Sb Sb Tl Sb Bi Sb Sb Sb Tl Sb Tl Tl Tl Tl Bi Bi Tl Tl Tl Bi Bi Tl Sb Sb Sb Sb Sb Sb Sb Bi Sb, Cm, ×1, 30.42, +3.3, left the framework
Sb Sb Sb Sb Sb Sb Sb Sb Sb Sb Bi Sb Sb Sb Sb Sb Sb Sb Tl Sb Sb Sb Sb Sb Tl Bi Sb Sb Sb Sb Sb Tl Sb Sb Sb Sb Sb Tl Sb Tl Tl Tl Tl Bi Bi Tl Tl Tl Bi Bi Tl Sb Bi Sb Sb Sb Sb Bi Bi Sb, Cm, ×1, 30.40, +2.5
Sb Bi Sb Sb Sb Sb Sb Sb Sb Sb Sb Sb Sb Sb Sb Sb Sb Sb Tl Sb Sb Sb Sb Sb Tl Bi Sb Sb Sb Sb Sb Tl Sb Sb Sb Sb Sb Tl Sb Tl Tl Tl Tl Bi Bi Tl Tl Tl Bi Bi Tl Sb Sb Sb Bi Sb Sb Bi Bi Sb, Cm, ×1, 30.38, +2.5
Sb Sb Sb Sb Sb Sb Sb Sb Sb Sb Sb Bi Sb Sb Sb Sb Sb Sb Tl Sb Sb Sb Sb Sb Tl Bi Sb Sb Sb Sb Sb Tl Sb Sb Sb Sb Sb Tl Sb Tl Tl Tl Tl Bi Bi Tl Tl Tl Bi Bi Tl Bi Bi Sb Sb Sb Sb Bi Sb Sb, Cm, ×1, 30.45, +2.9
Sb Sb Sb Sb Sb Sb Sb Sb Sb Sb Sb Sb Sb Sb Sb Sb Sb Sb Tl Sb Sb Sb Sb Sb Tl Bi Sb Sb Sb Sb Sb Tl Sb Sb Sb Sb Sb Tl Sb Tl Tl Tl Tl Bi Tl Tl Tl Bi Bi Bi Tl Sb Bi Sb Bi Sb Sb Bi Bi Sb, Cm, ×1, 30.41, +2.6, left the framework
Sb Sb Sb Sb Sb Sb Sb Sb Sb Sb Bi Bi Sb Sb Sb Sb Sb Sb Tl Sb Sb Sb Sb Sb Tl Bi Sb Sb Sb Sb Sb Tl Sb Sb Sb Sb Sb Tl Sb Tl Tl Tl Tl Bi Bi Tl Tl Tl Bi Sb Tl Sb Bi Bi Sb Sb Sb Sb Bi Sb, Cm, ×1, 30.44, +2.6
Sb Sb Sb Sb Sb Sb Sb Sb Sb Sb Sb Bi Sb Sb Sb Sb Sb Sb Tl Sb Sb Sb Sb Sb Tl Bi Sb Sb Sb Sb Sb Tl Sb Sb Sb Sb Sb Tl Sb Tl Tl Tl Tl Bi Bi Tl Tl Tl Bi Bi Tl Sb Bi Sb Sb Sb Sb Bi Bi Sb, Cm, ×1, 30.39, +0.8
Sb Sb Sb Sb Sb Sb Sb Sb Sb Sb Sb Bi Bi Sb Sb Sb Sb Sb Tl Sb Sb Sb Sb Sb Tl Bi Sb Sb Sb Sb Sb Tl Sb Sb Sb Sb Sb Tl Sb Tl Tl Tl Tl Bi Bi Tl Tl Tl Bi Bi Tl Sb Bi Sb Bi Sb Sb Sb Sb Sb, Cm, ×1, 30.45, +3.0
Sb Sb Sb Sb Sb Bi Sb Sb Sb Sb Sb Bi Sb Sb Sb Sb Sb Sb Tl Sb Sb Sb Sb Sb Tl Bi Sb Sb Sb Sb Sb Tl Sb Sb Sb Sb Sb Tl Sb Tl Tl Tl Tl Bi Bi Tl Tl Tl Bi Bi Tl Sb Sb Sb Sb Sb Sb Bi Bi Sb, Cm, ×1, 30.37, +0.3
Sb Sb Sb Sb Sb Sb Sb Sb Sb Sb Bi Bi Sb Sb Sb Sb Sb Sb Tl Sb Sb Sb Sb Sb Tl Sb Sb Sb Sb Sb Sb Tl Sb Bi Sb Sb Sb Tl Sb Tl Tl Tl Tl Bi Bi Tl Tl Tl Bi Bi Tl Sb Sb Sb Sb Sb Sb Bi Bi Sb, Cm, ×1, 30.45, +1.8
Sb Sb Sb Sb Sb Sb Sb Sb Sb Sb Sb Bi Sb Sb Sb Sb Sb Sb Tl Sb Sb Sb Sb Sb Bi Bi Sb Sb Sb Sb Sb Tl Sb Sb Sb Sb Sb Tl Sb Tl Tl Tl Tl Bi Tl Tl Tl Tl Tl Bi Bi Sb Bi Sb Sb Sb Sb Bi Sb Bi, Cm, ×1, 30.50, +2.6
Sb Sb Sb Sb Sb Bi Sb Sb Sb Sb Sb Bi Sb Sb Sb Sb Sb Sb Tl Sb Sb Sb Sb Sb Tl Sb Sb Sb Sb Sb Sb Tl Sb Sb Sb Sb Sb Tl Sb Tl Tl Tl Tl Bi Bi Tl Tl Tl Bi Bi Tl Sb Sb Sb Bi Sb Sb Bi Bi Sb, Cm, ×1, 30.41, +1.3
Sb Sb Sb Sb Sb Sb Sb Sb Sb Sb Sb Bi Sb Sb Sb Sb Sb Sb Tl Sb Sb Sb Sb Sb Tl Bi Sb Sb Sb Sb Sb Tl Sb Sb Sb Sb Sb Tl Sb Bi Tl Tl Tl Bi Bi Tl Tl Tl Tl Bi Tl Sb Bi Sb Bi Sb Sb Bi Sb Sb, Cm, ×1, 30.40, +3.5
Sb Sb Sb Sb Sb Sb Sb Sb Bi Sb Sb Bi Sb Sb Sb Sb Sb Sb Tl Sb Sb Sb Sb Sb Tl Bi Sb Sb Sb Sb Sb Tl Sb Sb Sb Sb Sb Tl Sb Tl Tl Tl Tl Bi Tl Tl Tl Bi Bi Bi Tl Sb Bi Sb Sb Sb Sb Bi Sb Sb, Cm, ×1, 30.45, +2.9, left the framework
Sb Sb Sb Sb Sb Bi Sb Sb Sb Sb Sb Bi Sb Sb Sb Sb Sb Sb Tl Sb Sb Sb Sb Sb Tl Bi Sb Sb Sb Sb Sb Tl Sb Sb Sb Sb Sb Tl Sb Tl Tl Tl Tl Bi Bi Tl Tl Tl Bi Bi Tl Sb Bi Sb Sb Sb Sb Bi Sb Sb, Cm, ×1, 30.43, +1.7
Sb Sb Sb Sb Sb Bi Sb Sb Sb Sb Sb Bi Sb Sb Sb Sb Sb Sb Tl Sb Sb Sb Sb Sb Tl Bi Sb Sb Sb Sb Sb Tl Sb Sb Sb Sb Sb Tl Sb Tl Tl Tl Tl Bi Bi Tl Tl Tl Bi Bi Tl Sb Sb Sb Bi Sb Sb Bi Sb Sb, Cm, ×1, 30.38, +1.1
Sb Sb Sb Sb Sb Sb Sb Sb Sb Sb Bi Bi Sb Sb Sb Sb Sb Sb Tl Sb Sb Sb Sb Sb Tl Bi Sb Sb Sb Sb Sb Tl Sb Sb Sb Sb Bi Tl Sb Tl Tl Tl Tl Bi Bi Tl Tl Tl Bi Bi Tl Sb Sb Sb Sb Sb Sb Bi Sb Sb, Cm, ×1, 30.39, +2.1
Sb Sb Sb Sb Sb Bi Sb Sb Sb Sb Sb Bi Sb Sb Sb Sb Sb Sb Tl Sb Sb Sb Sb Sb Tl Bi Sb Sb Sb Sb Sb Tl Sb Sb Sb Sb Sb Tl Sb Tl Tl Tl Tl Sb Bi Tl Tl Tl Bi Bi Tl Sb Bi Sb Sb Sb Sb Sb Bi Bi, Cm, ×1, 30.46, +3.6
Sb Sb Sb Sb Sb Sb Sb Sb Sb Sb Sb Bi Sb Sb Sb Sb Sb Sb Tl Sb Sb Sb Sb Sb Tl Bi Sb Sb Sb Sb Sb Tl Sb Sb Sb Sb Sb Tl Sb Tl Tl Tl Tl Bi Bi Tl Tl Tl Bi Bi Tl Sb Bi Sb Bi Sb Sb Bi Sb Sb, Cm, ×1, 30.41, +1.7
Sb Sb Sb Sb Sb Sb Sb Sb Sb Sb Sb Bi Sb Sb Sb Sb Sb Sb Tl Sb Sb Sb Sb Sb Bi Sb Sb Sb Sb Sb Sb Tl Sb Sb Sb Sb Bi Tl Sb Tl Tl Tl Tl Bi Tl Tl Tl Bi Tl Bi Tl Sb Bi Sb Sb Bi Sb Sb Bi Sb, Cm, ×1, 30.38, +1.4, left the framework
Sb Sb Sb Sb Sb Sb Sb Sb Sb Sb Sb Bi Sb Sb Sb Sb Sb Sb Tl Sb Sb Sb Sb Sb Bi Bi Sb Sb Sb Sb Sb Tl Sb Sb Sb Sb Sb Tl Sb Tl Tl Tl Tl Bi Tl Tl Tl Bi Tl Bi Tl Sb Sb Sb Bi Sb Sb Sb Bi Bi, Cm, ×1, 30.40, 0.0, left the framework
Sb Sb Sb Sb Sb Sb Sb Sb Sb Sb Sb Bi Sb Sb Sb Sb Sb Sb Tl Sb Sb Sb Sb Sb Tl Bi Sb Sb Sb Bi Sb Tl Sb Sb Sb Bi Sb Tl Sb Tl Tl Tl Tl Bi Tl Tl Tl Bi Bi Bi Tl Sb Sb Sb Sb Sb Sb Bi Sb Sb, Cm, ×1, 30.44, +3.0, left the framework
Sb Sb Sb Sb Sb Bi Sb Sb Sb Sb Sb Bi Sb Sb Sb Sb Bi Sb Tl Sb Sb Sb Sb Sb Tl Bi Sb Sb Sb Sb Sb Tl Sb Sb Sb Sb Sb Tl Sb Tl Tl Tl Tl Bi Bi Tl Tl Tl Bi Bi Tl Sb Sb Sb Sb Sb Sb Sb Bi Sb, Cm, ×1, 30.40, +1.0
Sb Sb Sb Sb Sb Sb Sb Sb Sb Sb Sb Bi Sb Sb Sb Sb Sb Sb Tl Sb Sb Sb Sb Sb Tl Bi Sb Sb Sb Sb Sb Tl Sb Sb Sb Sb Sb Tl Sb Tl Tl Tl Tl Bi Bi Tl Tl Tl Bi Bi Tl Bi Bi Sb Bi Sb Sb Sb Sb Sb, Cm, ×1, 30.45, +3.0
Sb Sb Sb Sb Sb Sb Sb Sb Sb Sb Sb Bi Sb Bi Sb Sb Sb Sb Tl Sb Sb Sb Sb Sb Tl Bi Sb Sb Sb Sb Sb Tl Sb Sb Sb Sb Sb Tl Sb Tl Tl Tl Tl Bi Bi Tl Tl Tl Sb Bi Tl Bi Sb Sb Sb Sb Sb Bi Bi Sb, Cm, ×1, 30.41, +3.0
Sb Sb Sb Sb Sb Sb Sb Sb Sb Sb Sb Bi Sb Sb Sb Sb Sb Sb Tl Sb Sb Sb Sb Sb Tl Bi Sb Sb Sb Sb Sb Tl Sb Sb Sb Sb Sb Tl Bi Tl Tl Tl Tl Bi Bi Tl Tl Tl Bi Bi Tl Sb Bi Sb Bi Sb Sb Sb Sb Sb, Cm, ×1, 30.40, +1.8
Sb Sb Sb Sb Sb Sb Sb Sb Sb Sb Sb Sb Sb Sb Sb Sb Sb Sb Tl Sb Sb Sb Sb Sb Tl Bi Sb Sb Sb Sb Sb Tl Sb Sb Sb Sb Sb Tl Sb Tl Tl Tl Tl Bi Bi Tl Tl Tl Bi Bi Tl Sb Bi Sb Bi Sb Sb Bi Sb Bi, Cm, ×1, 30.44, +3.5
Sb Sb Sb Sb Sb Sb Sb Sb Sb Sb Sb Bi Sb Sb Sb Sb Sb Sb Tl Sb Sb Sb Sb Sb Tl Tl Sb Sb Sb Sb Sb Tl Sb Sb Sb Sb Sb Tl Sb Tl Tl Bi Tl Bi Bi Tl Tl Tl Bi Bi Tl Sb Bi Sb Bi Sb Sb Bi Sb Sb, Cm, ×1, 30.31, +3.4, left the framework
Sb Sb Sb Sb Sb Sb Sb Sb Sb Sb Sb Bi Sb Bi Sb Sb Sb Sb Tl Sb Sb Sb Sb Sb Tl Bi Sb Sb Sb Sb Sb Tl Sb Sb Sb Sb Sb Tl Sb Tl Tl Tl Tl Bi Bi Tl Tl Tl Sb Bi Tl Sb Bi Sb Bi Sb Sb Bi Sb Sb, Cm, ×1, 30.44, +3.2
Sb Sb Sb Sb Sb Sb Sb Sb Sb Sb Sb Bi Sb Sb Sb Sb Sb Sb Tl Sb Sb Sb Sb Sb Tl Bi Sb Sb Sb Sb Sb Bi Sb Sb Sb Sb Sb Tl Sb Tl Tl Tl Tl Bi Bi Tl Tl Tl Bi Tl Tl Sb Bi Sb Bi Sb Sb Bi Sb Sb, Cm, ×1, 30.39, +3.6
Sb Sb Sb Sb Sb Bi Sb Sb Sb Sb Sb Bi Sb Sb Sb Sb Sb Sb Tl Sb Sb Sb Sb Sb Tl Bi Sb Sb Sb Sb Sb Bi Sb Sb Sb Sb Sb Tl Sb Tl Tl Tl Tl Bi Bi Tl Tl Tl Bi Tl Tl Sb Sb Sb Bi Sb Sb Bi Sb Sb, Cm, ×1, 30.34, +3.1
Sb Sb Sb Sb Sb Sb Sb Sb Sb Sb Sb Bi Bi Sb Sb Sb Sb Sb Tl Sb Sb Sb Sb Sb Tl Bi Sb Sb Sb Sb Sb Tl Sb Sb Sb Sb Sb Tl Sb Tl Tl Tl Tl Bi Bi Tl Tl Tl Bi Bi Tl Sb Bi Sb Sb Sb Sb Bi Sb Sb, Cm, ×1, 30.46, +3.3
Sb Sb Sb Sb Sb Sb Sb Sb Sb Sb Sb Bi Sb Sb Sb Sb Sb Sb Tl Sb Sb Sb Sb Sb Tl Sb Sb Sb Sb Sb Sb Tl Sb Sb Sb Sb Bi Tl Sb Tl Tl Tl Tl Bi Bi Tl Bi Tl Tl Tl Bi Sb Sb Sb Sb Sb Sb Bi Bi Bi, Cm, ×1, 30.45, +3.1
Sb Sb Sb Sb Sb Bi Sb Sb Sb Sb Sb Bi Bi Sb Sb Sb Sb Sb Tl Sb Sb Sb Sb Sb Tl Bi Sb Sb Sb Sb Sb Tl Sb Sb Sb Sb Sb Tl Sb Tl Tl Tl Tl Bi Bi Tl Tl Tl Bi Bi Tl Sb Sb Sb Sb Sb Sb Bi Sb Sb, Cm, ×1, 30.43, +2.8
Sb Sb Sb Sb Sb Sb Sb Sb Sb Sb Sb Bi Sb Sb Sb Sb Sb Sb Tl Sb Sb Sb Sb Sb Tl Sb Sb Sb Sb Sb Sb Tl Sb Sb Sb Sb Bi Tl Sb Tl Tl Tl Tl Bi Bi Tl Tl Tl Bi Bi Tl Sb Sb Sb Bi Sb Sb Bi Sb Bi, Cm, ×1, 30.44, +3.2
Sb Sb Sb Sb Sb Sb Sb Sb Sb Sb Sb Bi Sb Sb Sb Sb Sb Sb Tl Sb Sb Sb Sb Sb Tl Bi Sb Sb Sb Sb Sb Tl Sb Sb Sb Sb Sb Tl Sb Tl Tl Tl Tl Bi Bi Tl Tl Tl Bi Bi Tl Sb Bi Sb Bi Sb Sb Sb Bi Sb, Cm, ×1, 30.37, +0.7
Sb Sb Sb Sb Sb Sb Sb Sb Sb Bi Sb Bi Sb Sb Sb Sb Sb Sb Tl Sb Sb Sb Sb Sb Tl Bi Sb Sb Sb Sb Sb Tl Sb Sb Sb Sb Bi Tl Sb Tl Tl Tl Tl Sb Bi Tl Tl Tl Bi Bi Tl Sb Sb Sb Bi Sb Sb Sb Bi Sb, Cm, ×1, 30.43, +3.6
Sb Sb Sb Sb Sb Bi Sb Sb Sb Sb Sb Bi Sb Sb Sb Sb Bi Sb Tl Sb Sb Sb Sb Sb Bi Bi Sb Sb Sb Sb Sb Tl Sb Sb Sb Sb Sb Tl Sb Tl Tl Tl Tl Bi Tl Tl Tl Tl Tl Bi Bi Sb Sb Sb Sb Sb Sb Bi Sb Sb, Cm, ×1, 30.48, +2.8
Sb Sb Sb Sb Sb Sb Sb Sb Sb Sb Sb Sb Bi Sb Sb Sb Sb Sb Tl Sb Sb Sb Sb Sb Tl Bi Sb Sb Sb Sb Sb Tl Sb Sb Sb Sb Sb Tl Sb Tl Tl Tl Tl Bi Bi Tl Tl Tl Bi Bi Tl Sb Sb Sb Bi Sb Sb Bi Bi Sb, Cm, ×1, 30.39, +2.9, left the framework
Sb Sb Sb Sb Sb Sb Sb Sb Sb Sb Bi Bi Sb Sb Sb Sb Sb Sb Tl Sb Sb Sb Sb Sb Bi Bi Sb Sb Sb Sb Sb Bi Sb Sb Sb Bi Sb Tl Sb Tl Tl Tl Tl Bi Tl Tl Tl Bi Tl Tl Tl Sb Sb Sb Sb Sb Sb Sb Bi Sb, Cm, ×1, 30.37, +2.1
Sb Bi Sb Sb Sb Sb Sb Sb Sb Sb Sb Bi Sb Sb Bi Sb Sb Sb Tl Sb Sb Sb Sb Sb Tl Bi Sb Sb Sb Sb Sb Tl Sb Sb Sb Sb Sb Tl Sb Tl Tl Tl Tl Bi Bi Tl Tl Tl Tl Bi Bi Sb Sb Sb Sb Bi Sb Sb Sb Sb, Cm, ×1, 30.46, +2.6
Sb Sb Sb Sb Sb Bi Sb Sb Sb Sb Sb Bi Sb Sb Sb Sb Sb Sb Tl Sb Sb Sb Sb Sb Tl Bi Sb Sb Sb Sb Sb Tl Sb Sb Sb Bi Sb Tl Sb Tl Tl Tl Tl Bi Bi Tl Tl Tl Bi Bi Tl Sb Sb Sb Sb Sb Sb Bi Sb Sb, Cm, ×1, 30.42, +2.0
Sb Sb Sb Sb Sb Sb Sb Sb Sb Sb Sb Bi Sb Sb Sb Bi Sb Sb Tl Sb Sb Sb Sb Sb Tl Sb Sb Sb Sb Sb Sb Tl Sb Sb Sb Sb Sb Tl Sb Tl Tl Tl Tl Bi Bi Tl Tl Tl Bi Bi Tl Sb Bi Sb Bi Sb Sb Bi Sb Sb, Cm, ×1, 30.49, +3.6
Sb Bi Sb Sb Sb Bi Sb Sb Sb Sb Sb Bi Sb Sb Sb Sb Sb Sb Tl Sb Sb Sb Sb Sb Tl Bi Sb Sb Sb Sb Sb Tl Sb Sb Sb Sb Sb Tl Sb Tl Tl Tl Tl Bi Bi Tl Tl Tl Bi Bi Tl Sb Bi Sb Sb Sb Sb Sb Sb Sb, Cm, ×1, 30.44, +2.5
Sb Sb Bi Sb Sb Sb Sb Sb Sb Sb Sb Bi Sb Sb Sb Sb Sb Sb Tl Sb Sb Sb Sb Sb Tl Bi Sb Sb Sb Sb Sb Tl Sb Sb Sb Sb Sb Tl Sb Tl Tl Tl Tl Bi Bi Tl Tl Tl Bi Bi Tl Sb Sb Sb Bi Sb Sb Bi Sb Sb, Cm, ×1, 30.39, +2.2
Sb Sb Sb Sb Sb Sb Sb Sb Sb Sb Sb Bi Sb Sb Sb Sb Sb Sb Tl Sb Sb Sb Sb Sb Tl Sb Sb Sb Sb Sb Sb Tl Sb Sb Sb Bi Sb Tl Sb Tl Tl Tl Tl Bi Bi Tl Tl Tl Bi Bi Tl Sb Bi Sb Bi Sb Sb Bi Sb Sb, Cm, ×1, 30.48, +3.6
Sb Sb Sb Sb Sb Sb Sb Sb Sb Sb Sb Bi Sb Sb Sb Sb Sb Sb Tl Sb Sb Sb Sb Sb Tl Bi Sb Sb Bi Sb Sb Tl Sb Sb Sb Sb Sb Tl Sb Tl Tl Tl Tl Bi Bi Tl Tl Tl Sb Bi Tl Sb Bi Sb Bi Sb Sb Bi Sb Sb, Cm, ×1, 30.40, +2.6
Sb Sb Sb Sb Sb Bi Sb Sb Sb Sb Sb Bi Sb Sb Sb Sb Sb Sb Tl Sb Sb Sb Sb Sb Tl Bi Sb Sb Sb Sb Sb Bi Sb Sb Sb Sb Sb Tl Sb Tl Tl Tl Tl Bi Tl Tl Tl Bi Bi Tl Tl Sb Sb Sb Sb Sb Sb Bi Bi Sb, Cm, ×1, 30.37, +2.8
Sb Sb Sb Sb Sb Sb Sb Sb Sb Sb Sb Bi Sb Sb Sb Sb Sb Sb Tl Sb Sb Sb Sb Sb Tl Sb Sb Sb Sb Sb Sb Tl Sb Sb Sb Sb Sb Tl Sb Tl Tl Tl Tl Bi Bi Tl Tl Tl Bi Bi Tl Sb Bi Sb Bi Sb Bi Bi Sb Sb, Cm, ×1, 30.48, +3.2
Sb Sb Sb Sb Sb Sb Sb Sb Sb Sb Sb Bi Sb Sb Sb Sb Sb Sb Tl Sb Sb Sb Sb Sb Tl Bi Sb Sb Sb Sb Sb Tl Sb Sb Sb Sb Sb Tl Sb Tl Tl Tl Tl Tl Bi Tl Tl Bi Bi Bi Tl Sb Bi Sb Bi Sb Sb Bi Sb Sb, Cm, ×1, 30.37, +3.3
Sb Sb Sb Sb Sb Sb Sb Sb Sb Sb Sb Bi Sb Bi Sb Sb Sb Sb Tl Sb Sb Sb Sb Sb Tl Bi Sb Sb Sb Sb Sb Tl Sb Sb Sb Sb Sb Tl Sb Tl Tl Tl Tl Bi Bi Tl Tl Tl Bi Bi Tl Sb Sb Sb Sb Sb Sb Bi Bi Sb, Cm, ×1, 30.39, +1.1
Sb Bi Sb Sb Sb Sb Sb Sb Sb Sb Sb Bi Sb Sb Sb Sb Sb Sb Tl Sb Sb Sb Sb Sb Tl Sb Sb Sb Sb Sb Sb Tl Sb Sb Sb Sb Sb Tl Sb Tl Tl Tl Tl Bi Bi Tl Tl Tl Bi Bi Tl Sb Bi Sb Sb Sb Sb Bi Bi Sb, Cm, ×1, 30.45, +2.4
Sb Sb Sb Sb Sb Sb Sb Sb Sb Sb Sb Bi Sb Sb Sb Sb Sb Sb Tl Sb Sb Sb Sb Sb Tl Bi Sb Sb Sb Sb Sb Tl Sb Sb Sb Sb Sb Tl Sb Tl Tl Tl Tl Sb Bi Tl Tl Tl Bi Bi Tl Sb Bi Sb Bi Sb Sb Bi Bi Sb, Cm, ×1, 30.41, +2.7
Sb Sb Sb Sb Sb Sb Sb Sb Sb Sb Sb Bi Sb Sb Sb Sb Sb Sb Tl Sb Sb Sb Sb Sb Tl Sb Sb Sb Sb Sb Sb Bi Sb Sb Sb Sb Bi Tl Sb Tl Tl Tl Tl Bi Bi Tl Tl Tl Bi Tl Tl Sb Sb Sb Sb Bi Sb Bi Bi Sb, Cm, ×1, 30.40, +3.1
Sb Sb Sb Sb Sb Sb Sb Sb Sb Sb Sb Bi Sb Sb Sb Sb Sb Sb Tl Sb Sb Sb Sb Bi Tl Bi Sb Sb Sb Sb Sb Tl Sb Sb Sb Sb Sb Tl Sb Tl Tl Tl Tl Bi Bi Tl Tl Tl Bi Bi Tl Sb Sb Sb Sb Sb Sb Bi Bi Sb, Cm, ×1, 30.41, +1.5
Sb Sb Sb Sb Sb Sb Sb Sb Sb Sb Sb Bi Sb Sb Sb Sb Sb Sb Tl Sb Sb Sb Sb Sb Tl Bi Sb Sb Sb Sb Sb Tl Sb Sb Sb Sb Sb Tl Sb Tl Tl Tl Tl Bi Bi Tl Tl Tl Bi Bi Tl Sb Bi Sb Sb Sb Bi Bi Sb Sb, Cm, ×1, 30.45, +2.4
Sb Sb Sb Sb Sb Sb Sb Sb Sb Sb Sb Bi Sb Sb Sb Sb Sb Sb Tl Sb Sb Sb Sb Sb Tl Bi Sb Sb Sb Sb Sb Tl Sb Sb Sb Sb Bi Tl Sb Tl Tl Tl Tl Bi Bi Tl Tl Tl Bi Bi Tl Sb Sb Sb Sb Sb Sb Bi Bi Sb, Cm, ×1, 30.36, +0.9
Sb Sb Sb Sb Sb Sb Sb Sb Sb Sb Sb Bi Sb Sb Sb Sb Sb Sb Tl Sb Sb Sb Sb Sb Tl Bi Sb Sb Sb Sb Sb Bi Sb Sb Sb Sb Sb Tl Bi Tl Tl Tl Tl Bi Bi Tl Tl Bi Tl Tl Tl Sb Sb Sb Sb Sb Sb Bi Bi Sb, Cm, ×1, 30.31, +3.6
Sb Sb Sb Sb Sb Sb Sb Sb Sb Sb Sb Bi Sb Sb Sb Sb Sb Sb Tl Sb Sb Sb Sb Sb Tl Bi Sb Sb Sb Sb Sb Tl Sb Bi Sb Sb Sb Tl Sb Tl Tl Tl Tl Bi Bi Tl Tl Tl Bi Bi Tl Sb Sb Sb Sb Sb Sb Bi Bi Sb, Cm, ×1, 30.39, +1.2
Sb Sb Sb Sb Sb Sb Sb Sb Sb Sb Sb Bi Sb Sb Sb Sb Sb Sb Tl Sb Sb Sb Sb Sb Bi Bi Sb Sb Sb Sb Sb Bi Sb Sb Sb Sb Sb Tl Bi Tl Tl Tl Tl Bi Tl Tl Tl Tl Tl Tl Bi Sb Sb Sb Sb Sb Sb Bi Bi Sb, Cm, ×1, 30.38, +3.2
Sb Sb Sb Sb Sb Sb Sb Sb Sb Sb Sb Sb Sb Sb Sb Sb Sb Sb Tl Sb Sb Sb Sb Sb Tl Bi Sb Sb Sb Sb Sb Tl Sb Sb Sb Bi Sb Tl Sb Tl Tl Tl Tl Bi Bi Tl Tl Tl Bi Bi Tl Sb Sb Bi Sb Sb Sb Bi Bi Sb, Cm, ×1, 30.40, +3.2
Sb Sb Sb Sb Sb Sb Sb Sb Sb Sb Sb Sb Sb Bi Sb Sb Sb Sb Tl Sb Sb Sb Sb Sb Tl Bi Sb Sb Sb Sb Sb Tl Sb Bi Sb Sb Sb Tl Sb Tl Tl Tl Tl Bi Bi Tl Tl Tl Bi Bi Tl Sb Sb Sb Sb Sb Sb Bi Bi Sb, Cm, ×1, 30.41, +3.5
Sb Sb Sb Sb Sb Bi Sb Sb Sb Sb Sb Bi Sb Sb Sb Sb Sb Bi Tl Sb Sb Sb Sb Sb Tl Bi Sb Sb Sb Sb Sb Tl Sb Sb Sb Sb Bi Tl Sb Tl Tl Tl Tl Bi Bi Tl Tl Tl Sb Bi Tl Sb Sb Sb Sb Sb Sb Bi Sb Sb, Cm, ×1, 30.43, +2.9
Sb Sb Sb Sb Sb Bi Sb Sb Sb Sb Sb Sb Sb Sb Sb Sb Sb Sb Tl Sb Sb Sb Sb Sb Tl Bi Sb Sb Sb Sb Sb Tl Sb Sb Sb Sb Sb Tl Sb Tl Tl Tl Tl Bi Bi Tl Tl Tl Bi Bi Tl Sb Sb Sb Bi Sb Sb Bi Bi Sb, Cm, ×1, 30.36, +1.8
Sb Sb Sb Sb Sb Sb Sb Sb Sb Sb Sb Sb Sb Sb Sb Sb Sb Sb Tl Sb Sb Sb Sb Sb Tl Bi Sb Sb Sb Sb Sb Tl Sb Sb Sb Sb Sb Tl Sb Tl Tl Tl Tl Bi Bi Tl Tl Tl Bi Bi Tl Sb Bi Sb Bi Bi Sb Sb Bi Sb, Cm, ×1, 30.34, +2.4
Sb Sb Sb Sb Sb Sb Sb Sb Bi Sb Sb Bi Sb Sb Sb Sb Sb Sb Tl Sb Sb Sb Sb Sb Tl Bi Sb Sb Sb Sb Sb Tl Sb Sb Sb Sb Sb Tl Sb Tl Tl Tl Tl Bi Bi Tl Tl Tl Bi Sb Tl Sb Bi Sb Bi Sb Sb Bi Sb Sb, Cm, ×1, 30.44, +3.6
Sb Sb Sb Sb Sb Sb Sb Sb Sb Bi Sb Bi Sb Sb Sb Sb Sb Sb Tl Sb Sb Sb Sb Sb Tl Bi Sb Sb Sb Sb Sb Tl Sb Sb Bi Sb Sb Tl Sb Tl Tl Tl Tl Bi Bi Tl Tl Tl Tl Bi Bi Sb Bi Sb Sb Sb Sb Sb Sb Sb, Cm, ×1, 30.49, +3.4
Sb Sb Sb Sb Sb Sb Sb Sb Sb Sb Sb Bi Sb Sb Sb Sb Sb Sb Tl Sb Sb Sb Sb Sb Tl Bi Sb Bi Sb Sb Sb Tl Sb Sb Sb Sb Sb Tl Sb Tl Tl Tl Tl Bi Bi Tl Tl Tl Sb Bi Tl Sb Bi Sb Bi Sb Sb Bi Sb Sb, Cm, ×1, 30.43, +3.2
Sb Sb Sb Sb Sb Sb Sb Sb Sb Sb Bi Bi Sb Sb Sb Sb Sb Sb Tl Sb Sb Sb Sb Sb Tl Bi Sb Sb Sb Sb Sb Tl Sb Sb Sb Sb Sb Tl Sb Tl Tl Tl Tl Bi Bi Tl Tl Tl Bi Bi Tl Sb Bi Sb Sb Sb Sb Bi Sb Sb, Cm, ×1, 30.44, +2.0
Sb Sb Sb Sb Sb Bi Sb Sb Sb Sb Sb Bi Sb Sb Sb Sb Sb Sb Tl Sb Sb Sb Sb Sb Tl Bi Sb Sb Sb Sb Sb Tl Sb Bi Sb Sb Sb Tl Sb Tl Tl Tl Tl Bi Bi Tl Tl Tl Bi Bi Tl Sb Sb Sb Sb Sb Sb Bi Sb Sb, Cm, ×1, 30.42, +2.1
Sb Sb Sb Sb Sb Bi Sb Sb Sb Sb Sb Bi Sb Sb Sb Sb Sb Sb Tl Sb Sb Sb Sb Sb Bi Bi Sb Sb Sb Sb Sb Bi Sb Sb Sb Sb Sb Tl Sb Tl Tl Tl Tl Bi Tl Tl Tl Tl Tl Tl Bi Sb Sb Sb Sb Sb Sb Bi Bi Sb, Cm, ×1, 30.38, +3.7
Sb Sb Sb Sb Sb Sb Sb Sb Sb Sb Bi Bi Sb Sb Sb Sb Sb Sb Tl Sb Sb Sb Sb Sb Tl Bi Sb Sb Sb Sb Sb Tl Sb Sb Sb Sb Sb Tl Sb Tl Tl Tl Tl Bi Bi Tl Tl Tl Bi Bi Tl Sb Bi Sb Sb Sb Sb Sb Bi Sb, Cm, ×1, 30.39, +0.9
Sb Sb Sb Sb Sb Sb Sb Sb Sb Sb Bi Bi Bi Sb Sb Sb Sb Sb Tl Sb Sb Sb Sb Sb Tl Bi Sb Sb Sb Sb Sb Tl Sb Sb Sb Sb Sb Tl Sb Tl Tl Tl Tl Bi Tl Tl Tl Bi Tl Bi Bi Sb Sb Sb Sb Sb Sb Bi Sb Sb, Cm, ×1, 30.47, +2.5, left the framework
Sb Bi Sb Sb Sb Sb Sb Sb Sb Sb Sb Bi Sb Sb Sb Sb Sb Sb Tl Sb Sb Sb Sb Sb Tl Bi Sb Sb Sb Sb Sb Tl Sb Sb Sb Sb Sb Tl Sb Tl Tl Tl Tl Sb Bi Tl Tl Tl Bi Bi Tl Sb Sb Bi Sb Sb Sb Bi Bi Sb, Cm, ×1, 30.43, +3.4
Sb Sb Sb Sb Sb Sb Sb Sb Sb Sb Sb Bi Sb Sb Sb Sb Sb Sb Tl Sb Sb Sb Sb Sb Tl Bi Sb Sb Sb Sb Sb Bi Sb Sb Sb Sb Sb Tl Sb Tl Tl Tl Tl Bi Bi Tl Tl Tl Tl Bi Tl Sb Bi Sb Sb Sb Sb Bi Bi Sb, Cm, ×1, 30.39, +2.6
Sb Sb Sb Sb Sb Sb Sb Sb Sb Sb Bi Bi Sb Sb Sb Sb Sb Sb Tl Sb Sb Sb Sb Sb Tl Sb Sb Sb Sb Sb Sb Tl Sb Bi Sb Sb Bi Tl Sb Tl Tl Tl Tl Bi Bi Tl Tl Tl Bi Bi Tl Sb Sb Sb Sb Sb Sb Sb Bi Sb, Cm, ×1, 30.43, +2.4
Sb Sb Sb Sb Sb Sb Sb Sb Sb Sb Sb Bi Sb Sb Sb Sb Sb Sb Tl Sb Sb Sb Sb Sb Tl Bi Sb Sb Sb Sb Sb Tl Sb Sb Sb Sb Bi Tl Sb Tl Tl Tl Tl Bi Tl Tl Tl Bi Tl Bi Bi Sb Bi Sb Sb Sb Sb Sb Bi Sb, Cm, ×1, 30.41, +1.5, left the framework
Sb Sb Sb Sb Sb Sb Sb Sb Sb Sb Sb Bi Sb Sb Sb Sb Sb Sb Tl Sb Sb Sb Sb Sb Tl Bi Sb Sb Sb Sb Sb Tl Sb Sb Sb Sb Sb Tl Sb Tl Tl Tl Tl Bi Bi Tl Tl Tl Bi Bi Tl Sb Sb Bi Sb Sb Sb Bi Bi Sb, Cm, ×1, 30.39, +0.9
Sb Sb Bi Sb Sb Bi Sb Sb Sb Sb Sb Bi Sb Sb Sb Sb Sb Sb Tl Sb Sb Sb Sb Sb Tl Bi Sb Sb Sb Sb Sb Tl Sb Sb Sb Sb Sb Tl Sb Tl Tl Tl Tl Bi Bi Tl Tl Tl Bi Bi Tl Sb Sb Sb Sb Bi Sb Sb Sb Sb, Cm, ×1, 30.40, +2.1
Sb Sb Sb Sb Sb Sb Sb Sb Sb Sb Sb Bi Sb Sb Sb Sb Sb Sb Tl Sb Sb Sb Sb Sb Tl Bi Sb Sb Sb Sb Sb Tl Sb Sb Sb Sb Bi Tl Sb Tl Tl Tl Tl Bi Bi Tl Tl Tl Bi Bi Tl Sb Bi Sb Sb Sb Sb Sb Bi Sb, Cm, ×1, 30.37, +1.5
Sb Sb Sb Sb Sb Sb Sb Sb Sb Sb Sb Bi Sb Bi Sb Sb Bi Sb Tl Sb Sb Sb Sb Sb Tl Bi Sb Sb Sb Sb Sb Tl Sb Sb Sb Sb Sb Tl Sb Tl Tl Tl Tl Bi Bi Tl Tl Tl Bi Sb Tl Sb Bi Sb Sb Sb Sb Sb Bi Sb, Cm, ×1, 30.45, +3.1
Sb Sb Sb Sb Sb Bi Sb Sb Sb Sb Sb Bi Sb Sb Sb Sb Sb Sb Bi Sb Sb Sb Sb Sb Tl Sb Sb Sb Sb Sb Sb Tl Sb Sb Sb Bi Sb Tl Sb Tl Tl Tl Tl Bi Bi Tl Tl Tl Tl Bi Tl Sb Bi Sb Sb Sb Sb Sb Bi Sb, Cm, ×1, 30.42, +2.8
Sb Sb Sb Sb Sb Sb Sb Sb Sb Sb Sb Bi Sb Bi Sb Sb Sb Sb Bi Sb Sb Sb Sb Sb Tl Bi Sb Sb Sb Sb Sb Tl Sb Sb Sb Sb Sb Tl Sb Tl Tl Tl Tl Tl Bi Bi Tl Tl Tl Bi Tl Sb Bi Sb Sb Sb Sb Sb Bi Sb, Cm, ×1, 30.39, +3.5
Sb Sb Sb Sb Sb Sb Sb Sb Sb Sb Sb Sb Sb Sb Sb Sb Sb Sb Tl Sb Sb Sb Bi Sb Tl Bi Sb Sb Sb Sb Sb Tl Sb Sb Sb Sb Bi Tl Sb Tl Tl Tl Tl Bi Bi Tl Tl Tl Bi Bi Tl Sb Bi Sb Sb Sb Sb Sb Bi Sb, Cm, ×1, 30.37, +3.5
Sb Sb Sb Sb Sb Bi Sb Sb Sb Sb Sb Bi Sb Sb Sb Sb Sb Sb Tl Sb Sb Sb Sb Sb Tl Bi Sb Sb Sb Sb Sb Tl Sb Sb Sb Sb Sb Tl Sb Tl Tl Tl Bi Bi Tl Tl Tl Tl Bi Bi Tl Sb Sb Sb Sb Sb Sb Bi Bi Sb, Cm, ×1, 30.33, +2.6
Sb Sb Sb Sb Sb Bi Sb Sb Sb Sb Sb Bi Sb Sb Sb Sb Sb Sb Tl Sb Sb Sb Sb Sb Tl Bi Sb Sb Sb Sb Sb Bi Sb Sb Sb Sb Sb Tl Bi Tl Tl Tl Tl Bi Bi Tl Tl Tl Tl Bi Tl Sb Sb Sb Sb Sb Sb Bi Sb Sb, Cm, ×1, 30.40, +2.6

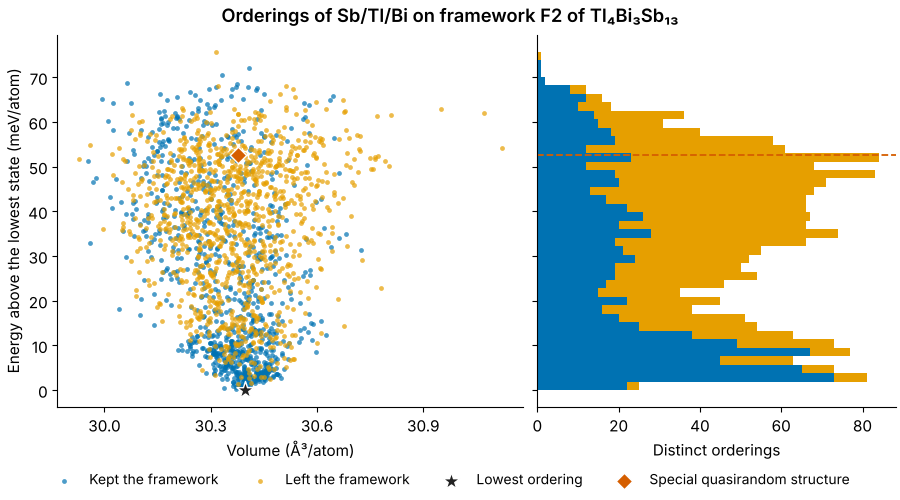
A sample of 1,991 orderings of Sb/Tl/Bi in the 60-atom cell of framework F2, weighted towards low energies, lies from 0.0 to +75.8 meV/atom once relaxed. The special quasirandom structure lies at +52.6. In 1,103 the atoms left the framework.
